# Thermoelectric transport: K3TaNbRuO9, polymorph F1

The bands are VASP's, in r²SCAN, with a Hubbard U where the polymorph has one.

The nominal charges in K3TaNbRuO9 are K +1, Ta +5, Nb +5, Ru +5 and O -2.

## Thermoelectric transport in K3TaNbRuO9 (F1)

The values are means over the orderings S67 (50%), F1-11 (50%) and S2 (0%), by the shares that they stand for at 300 K. Each is treated as a perfect crystal, so the scattering by disorder among them is left out. The bands, and any rates of scattering, are those of the calculation of the carriers.

## Ordering S67

### From the bands alone

The Seebeck coefficient S is the mean entropy that a carrier takes with it, over its charge. It depends on how the time between collisions changes with energy, and not on its size, so with few carriers, all of one kind, the bands nearly settle it. Rigid bands are filled to each doping. Two simple models show how much it hangs on the scattering: one time for all carriers, and a rate in proportion to the density of states, as sound waves give. σ/τ is the conductivity for each second of that one time. A mean S is tr(σS)/tr σ, in which each direction counts by its conductivity, so off-diagonal terms can put it outside the three entries shown. The second model's rate can turn the sign of S, which is that model's doing and no prediction. Where heat excites about as many carriers as the doping gives, electrons and holes cancel in S, which then hangs on the gap and on the ratio of their times.

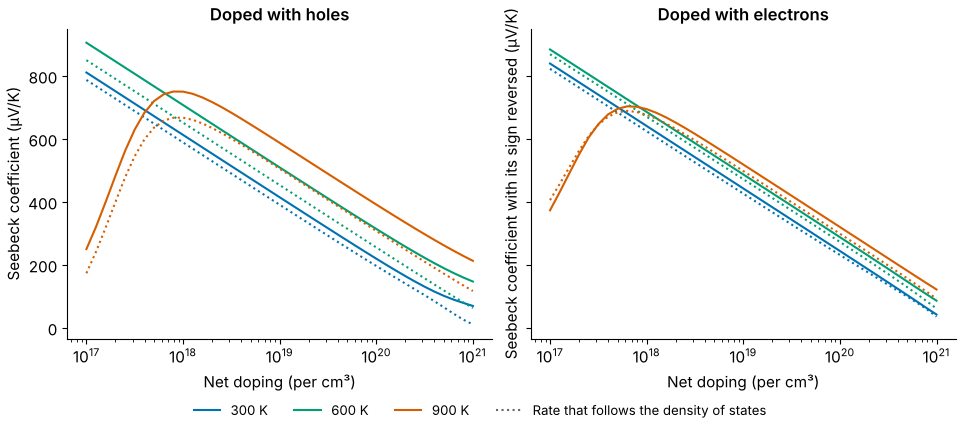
The Seebeck coefficient of ordering S67 of K3TaNbRuO9 (F1) from its bands alone, for grains side by side. Solid lines give every carrier the same time between collisions, and dotted ones a rate of scattering in proportion to the density of states.

With holes, BoltzTraP2's sums give the following, with S in μV/K:

| T (K) | Net doping per cm³ | Fermi level into the band (eV) | S xx | S yy | S zz | Mean S | Mean S in the second model | σ/τ (S/(m s)) |
| --- | --- | --- | --- | --- | --- | --- | --- | --- |
| 300 | 10¹⁷ | −0.189 | +781 | +793 | +860 | +811 | +787 | 1.03×10¹⁵ |
| 300 | 3×10¹⁷ | −0.161 | +687 | +699 | +767 | +717 | +693 | 3.08×10¹⁵ |
| 300 | 10¹⁸ | −0.130 | +584 | +595 | +665 | +613 | +589 | 1.03×10¹⁶ |
| 300 | 3×10¹⁸ | −0.101 | +489 | +501 | +571 | +518 | +495 | 3.08×10¹⁶ |
| 300 | 10¹⁹ | −0.069 | +385 | +397 | +468 | +415 | +391 | 1.03×10¹⁷ |
| 300 | 3×10¹⁹ | −0.039 | +291 | +303 | +375 | +321 | +297 | 3.06×10¹⁷ |
| 300 | 10²⁰ | −0.003 | +188 | +201 | +278 | +220 | +197 | 1.01×10¹⁸ |
| 300 | 3×10²⁰ | +0.041 | +104 | +116 | +219 | +134 | +108 | 2.90×10¹⁸ |
| 300 | 10²¹ | +0.120 | +127 | +104 | +252 | +70 | +11 | 8.32×10¹⁸ |
| 600 | 10¹⁷ | −0.430 | +942 | +922 | +1096 | +906 | +850 | 8.22×10¹⁴ |
| 600 | 3×10¹⁷ | −0.374 | +848 | +828 | +1003 | +811 | +756 | 2.47×10¹⁵ |
| 600 | 10¹⁸ | −0.311 | +745 | +725 | +900 | +708 | +652 | 8.23×10¹⁵ |
| 600 | 3×10¹⁸ | −0.254 | +651 | +630 | +805 | +613 | +557 | 2.47×10¹⁶ |
| 600 | 10¹⁹ | −0.192 | +548 | +527 | +702 | +510 | +454 | 8.21×10¹⁶ |
| 600 | 3×10¹⁹ | −0.134 | +455 | +434 | +608 | +416 | +359 | 2.45×10¹⁷ |
| 600 | 10²⁰ | −0.069 | +357 | +334 | +505 | +314 | +256 | 8.05×10¹⁷ |
| 600 | 3×10²⁰ | −0.003 | +280 | +251 | +412 | +227 | +162 | 2.31×10¹⁸ |
| 600 | 10²¹ | +0.083 | +215 | +176 | +305 | +147 | +63 | 6.63×10¹⁸ |
| 900 | 10¹⁷ | −0.660 | +392 | +287 | +875 | +250 | +174 | 1.79×10¹⁵ |
| 900 | 3×10¹⁷ | −0.611 | +709 | +639 | +958 | +616 | +531 | 2.48×10¹⁵ |
| 900 | 10¹⁸ | −0.527 | +806 | +767 | +919 | +750 | +667 | 6.41×10¹⁵ |
| 900 | 3×10¹⁸ | −0.443 | +738 | +703 | +832 | +687 | +605 | 1.87×10¹⁶ |
| 900 | 10¹⁹ | −0.349 | +637 | +604 | +730 | +588 | +505 | 6.19×10¹⁶ |
| 900 | 3×10¹⁹ | −0.264 | +543 | +510 | +635 | +494 | +411 | 1.85×10¹⁷ |
| 900 | 10²⁰ | −0.169 | +441 | +407 | +531 | +392 | +308 | 6.10×10¹⁷ |
| 900 | 3×10²⁰ | −0.079 | +350 | +316 | +435 | +302 | +215 | 1.78×10¹⁸ |
| 900 | 10²¹ | +0.028 | +256 | +221 | +326 | +213 | +117 | 5.38×10¹⁸ |

With four different tenths of the k-points left out of the fit, the mean S at 300 K and 10¹⁹ holes per cm³ is +415.3, +415.1, +414.8 and +415.3.

With electrons, BoltzTraP2's sums give the following, with S in μV/K:

| T (K) | Net doping per cm³ | Fermi level into the band (eV) | S xx | S yy | S zz | Mean S | Mean S in the second model | σ/τ (S/(m s)) |
| --- | --- | --- | --- | --- | --- | --- | --- | --- |
| 300 | 10¹⁷ | −0.195 | −857 | −862 | −834 | −840 | −823 | 1.37×10¹⁵ |
| 300 | 3×10¹⁷ | −0.167 | −765 | −769 | −740 | −745 | −728 | 4.10×10¹⁵ |
| 300 | 10¹⁸ | −0.136 | −662 | −665 | −637 | −641 | −624 | 1.37×10¹⁶ |
| 300 | 3×10¹⁸ | −0.107 | −568 | −571 | −543 | −547 | −530 | 4.10×10¹⁶ |
| 300 | 10¹⁹ | −0.076 | −465 | −468 | −440 | −443 | −426 | 1.37×10¹⁷ |
| 300 | 3×10¹⁹ | −0.046 | −373 | −376 | −349 | −348 | −333 | 4.09×10¹⁷ |
| 300 | 10²⁰ | −0.011 | −278 | −280 | −255 | −244 | −232 | 1.35×10¹⁸ |
| 300 | 3×10²⁰ | +0.028 | −207 | −205 | −181 | −149 | −141 | 3.97×10¹⁸ |
| 300 | 10²¹ | +0.104 | −144 | −132 | −80 | −42 | −35 | 1.09×10¹⁹ |
| 600 | 10¹⁷ | −0.438 | −987 | −959 | −938 | −884 | −869 | 1.09×10¹⁵ |
| 600 | 3×10¹⁷ | −0.381 | −892 | −864 | −843 | −790 | −774 | 3.27×10¹⁵ |
| 600 | 10¹⁸ | −0.319 | −789 | −761 | −740 | −686 | −671 | 1.09×10¹⁶ |
| 600 | 3×10¹⁸ | −0.262 | −694 | −666 | −645 | −591 | −576 | 3.27×10¹⁶ |
| 600 | 10¹⁹ | −0.199 | −590 | −562 | −541 | −487 | −472 | 1.09×10¹⁷ |
| 600 | 3×10¹⁹ | −0.142 | −495 | −467 | −447 | −393 | −377 | 3.25×10¹⁷ |
| 600 | 10²⁰ | −0.076 | −391 | −363 | −343 | −288 | −273 | 1.07×10¹⁸ |
| 600 | 3×10²⁰ | −0.011 | −293 | −265 | −250 | −192 | −176 | 3.04×10¹⁸ |
| 600 | 10²¹ | +0.082 | −177 | −147 | −158 | −86 | −61 | 8.13×10¹⁸ |
| 900 | 10¹⁷ | −0.656 | −255 | −340 | +455 | −373 | −406 | 1.96×10¹⁵ |
| 900 | 3×10¹⁷ | −0.607 | −615 | −643 | −112 | −639 | −638 | 2.99×10¹⁵ |
| 900 | 10¹⁸ | −0.523 | −754 | −737 | −650 | −695 | −677 | 8.09×10¹⁵ |
| 900 | 3×10¹⁸ | −0.439 | −693 | −669 | −673 | −620 | −600 | 2.37×10¹⁶ |
| 900 | 10¹⁹ | −0.346 | −593 | −568 | −584 | −519 | −498 | 7.87×10¹⁶ |
| 900 | 3×10¹⁹ | −0.260 | −499 | −474 | −490 | −424 | −403 | 2.35×10¹⁷ |
| 900 | 10²⁰ | −0.164 | −394 | −369 | −387 | −320 | −299 | 7.69×10¹⁷ |
| 900 | 3×10²⁰ | −0.072 | −297 | −272 | −295 | −225 | −203 | 2.19×10¹⁸ |
| 900 | 10²¹ | +0.043 | −185 | −161 | −200 | −122 | −93 | 5.99×10¹⁸ |

With four different tenths of the k-points left out of the fit, the mean S at 300 K and 10¹⁹ electrons per cm³ is −442.4, −442.6, −442.6 and −442.2.

## Ordering F1-11

### From the bands alone

The Seebeck coefficient S is the mean entropy that a carrier takes with it, over its charge. It depends on how the time between collisions changes with energy, and not on its size, so with few carriers, all of one kind, the bands nearly settle it. Rigid bands are filled to each doping. Two simple models show how much it hangs on the scattering: one time for all carriers, and a rate in proportion to the density of states, as sound waves give. σ/τ is the conductivity for each second of that one time. A mean S is tr(σS)/tr σ, in which each direction counts by its conductivity, so off-diagonal terms can put it outside the three entries shown. The second model's rate can turn the sign of S, which is that model's doing and no prediction. Where heat excites about as many carriers as the doping gives, electrons and holes cancel in S, which then hangs on the gap and on the ratio of their times.

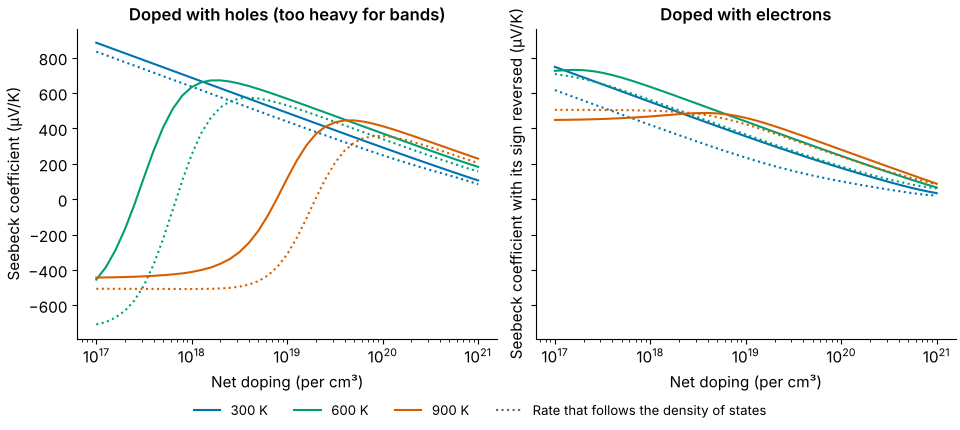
The Seebeck coefficient of ordering F1-11 of K3TaNbRuO9 (F1) from its bands alone, for grains side by side. Solid lines give every carrier the same time between collisions, and dotted ones a rate of scattering in proportion to the density of states. Where the carriers are too heavy for bands, the values are only formal.

With holes, which are too heavy for band transport, so that these are formal values, BoltzTraP2's sums give the following, with S in μV/K:

| T (K) | Net doping per cm³ | Fermi level into the band (eV) | S xx | S yy | S zz | Mean S | Mean S in the second model | σ/τ (S/(m s)) |
| --- | --- | --- | --- | --- | --- | --- | --- | --- |
| 300 | 10¹⁷ | −0.206 | +947 | +820 | +883 | +885 | +834 | 5.21×10¹⁴ |
| 300 | 3×10¹⁷ | −0.178 | +852 | +725 | +788 | +790 | +740 | 1.56×10¹⁵ |
| 300 | 10¹⁸ | −0.147 | +749 | +622 | +684 | +687 | +636 | 5.21×10¹⁵ |
| 300 | 3×10¹⁸ | −0.118 | +654 | +527 | +590 | +592 | +542 | 1.56×10¹⁶ |
| 300 | 10¹⁹ | −0.087 | +550 | +424 | +486 | +489 | +439 | 5.20×10¹⁶ |
| 300 | 3×10¹⁹ | −0.058 | +455 | +331 | +392 | +394 | +346 | 1.55×10¹⁷ |
| 300 | 10²⁰ | −0.025 | +349 | +232 | +289 | +293 | +249 | 5.07×10¹⁷ |
| 300 | 3×10²⁰ | +0.008 | +248 | +153 | +197 | +202 | +169 | 1.45×10¹⁸ |
| 300 | 10²¹ | +0.057 | +128 | +134 | +100 | +106 | +84 | 4.22×10¹⁸ |
| 600 | 10¹⁷ | −0.447 | −420 | −703 | −339 | −455 | −708 | 2.59×10¹⁵ |
| 600 | 3×10¹⁷ | −0.409 | +132 | −399 | +202 | +90 | −511 | 2.22×10¹⁵ |
| 600 | 10¹⁸ | −0.351 | +659 | +424 | +646 | +634 | +253 | 4.22×10¹⁵ |
| 600 | 3×10¹⁸ | −0.295 | +678 | +663 | +648 | +657 | +567 | 1.17×10¹⁶ |
| 600 | 10¹⁹ | −0.232 | +589 | +610 | +557 | +568 | +530 | 3.87×10¹⁶ |
| 600 | 3×10¹⁹ | −0.175 | +495 | +521 | +464 | +475 | +442 | 1.16×10¹⁷ |
| 600 | 10²⁰ | −0.112 | +391 | +421 | +360 | +372 | +340 | 3.83×10¹⁷ |
| 600 | 3×10²⁰ | −0.051 | +296 | +336 | +267 | +279 | +249 | 1.12×10¹⁸ |
| 600 | 10²¹ | +0.025 | +192 | +257 | +169 | +183 | +157 | 3.45×10¹⁸ |
| 900 | 10¹⁷ | −0.491 | −442 | −501 | −402 | −443 | −506 | 8.88×10¹⁶ |
| 900 | 3×10¹⁷ | −0.488 | −435 | −499 | −394 | −437 | −507 | 8.64×10¹⁶ |
| 900 | 10¹⁸ | −0.479 | −407 | −491 | −362 | −412 | −508 | 7.90×10¹⁶ |
| 900 | 3×10¹⁸ | −0.453 | −295 | −444 | −241 | −308 | −496 | 6.46×10¹⁶ |
| 900 | 10¹⁹ | −0.390 | +137 | −117 | +179 | +118 | −311 | 5.70×10¹⁶ |
| 900 | 3×10¹⁹ | −0.309 | +441 | +384 | +433 | +431 | +187 | 1.07×10¹⁷ |
| 900 | 10²⁰ | −0.215 | +421 | +467 | +400 | +413 | +358 | 3.30×10¹⁷ |
| 900 | 3×10²⁰ | −0.127 | +334 | +394 | +313 | +328 | +298 | 9.70×10¹⁷ |
| 900 | 10²¹ | −0.022 | +232 | +297 | +214 | +229 | +204 | 3.09×10¹⁸ |

With four different tenths of the k-points left out of the fit, the mean S at 300 K and 10¹⁹ holes per cm³ is +488.4, +487.9, +488.3 and +488.5.

With electrons, BoltzTraP2's sums give the following, with S in μV/K:

| T (K) | Net doping per cm³ | Fermi level into the band (eV) | S xx | S yy | S zz | Mean S | Mean S in the second model | σ/τ (S/(m s)) |
| --- | --- | --- | --- | --- | --- | --- | --- | --- |
| 300 | 10¹⁷ | −0.141 | −779 | −728 | −756 | −748 | −617 | 4.40×10¹⁵ |
| 300 | 3×10¹⁷ | −0.113 | −685 | −633 | −661 | −654 | −523 | 1.32×10¹⁶ |
| 300 | 10¹⁸ | −0.081 | −581 | −530 | −558 | −550 | −420 | 4.40×10¹⁶ |
| 300 | 3×10¹⁸ | −0.053 | −487 | −436 | −464 | −457 | −329 | 1.32×10¹⁷ |
| 300 | 10¹⁹ | −0.020 | −384 | −336 | −362 | −356 | −235 | 4.37×10¹⁷ |
| 300 | 3×10¹⁹ | +0.012 | −293 | −248 | −273 | −267 | −162 | 1.30×10¹⁸ |
| 300 | 10²⁰ | +0.053 | −197 | −159 | −181 | −176 | −101 | 4.16×10¹⁸ |
| 300 | 3×10²⁰ | +0.104 | −117 | −86 | −102 | −101 | −56 | 1.11×10¹⁹ |
| 300 | 10²¹ | +0.197 | −46 | −23 | −28 | −34 | −21 | 2.52×10¹⁹ |
| 600 | 10¹⁷ | −0.341 | −733 | −755 | −697 | −726 | −708 | 5.64×10¹⁵ |
| 600 | 3×10¹⁷ | −0.303 | −735 | −710 | −709 | −717 | −655 | 1.14×10¹⁶ |
| 600 | 10¹⁸ | −0.245 | −656 | −618 | −634 | −635 | −561 | 3.48×10¹⁶ |
| 600 | 3×10¹⁸ | −0.188 | −564 | −525 | −543 | −543 | −468 | 1.03×10¹⁷ |
| 600 | 10¹⁹ | −0.126 | −461 | −421 | −440 | −440 | −366 | 3.43×10¹⁷ |
| 600 | 3×10¹⁹ | −0.067 | −367 | −328 | −346 | −346 | −276 | 1.02×10¹⁸ |
| 600 | 10²⁰ | +0.001 | −264 | −228 | −244 | −245 | −185 | 3.29×10¹⁸ |
| 600 | 3×10²⁰ | +0.074 | −173 | −140 | −153 | −156 | −115 | 9.02×10¹⁸ |
| 600 | 10²¹ | +0.189 | −76 | −55 | −59 | −66 | −61 | 2.26×10¹⁹ |
| 900 | 10¹⁷ | −0.347 | −448 | −502 | −409 | −448 | −506 | 9.13×10¹⁶ |
| 900 | 3×10¹⁷ | −0.345 | −454 | −503 | −416 | −453 | −505 | 9.38×10¹⁶ |
| 900 | 10¹⁸ | −0.335 | −471 | −506 | −436 | −468 | −501 | 1.04×10¹⁷ |
| 900 | 3×10¹⁸ | −0.310 | −495 | −501 | −467 | −487 | −484 | 1.38×10¹⁷ |
| 900 | 10¹⁹ | −0.246 | −474 | −451 | −454 | −460 | −424 | 3.03×10¹⁷ |
| 900 | 3×10¹⁹ | −0.164 | −396 | −366 | −377 | −381 | −338 | 8.38×10¹⁷ |
| 900 | 10²⁰ | −0.067 | −294 | −265 | −276 | −280 | −241 | 2.70×10¹⁸ |
| 900 | 3×10²⁰ | +0.033 | −200 | −174 | −183 | −187 | −159 | 7.56×10¹⁸ |
| 900 | 10²¹ | +0.175 | −95 | −78 | −82 | −88 | −84 | 2.01×10¹⁹ |

With four different tenths of the k-points left out of the fit, the mean S at 300 K and 10¹⁹ electrons per cm³ is −352.2, −355.1, −355.4 and −353.6.

## Ordering S2

### From the bands alone

The Seebeck coefficient S is the mean entropy that a carrier takes with it, over its charge. It depends on how the time between collisions changes with energy, and not on its size, so with few carriers, all of one kind, the bands nearly settle it. Rigid bands are filled to each doping. Two simple models show how much it hangs on the scattering: one time for all carriers, and a rate in proportion to the density of states, as sound waves give. σ/τ is the conductivity for each second of that one time. A mean S is tr(σS)/tr σ, in which each direction counts by its conductivity, so off-diagonal terms can put it outside the three entries shown. The second model's rate can turn the sign of S, which is that model's doing and no prediction. Where heat excites about as many carriers as the doping gives, electrons and holes cancel in S, which then hangs on the gap and on the ratio of their times.

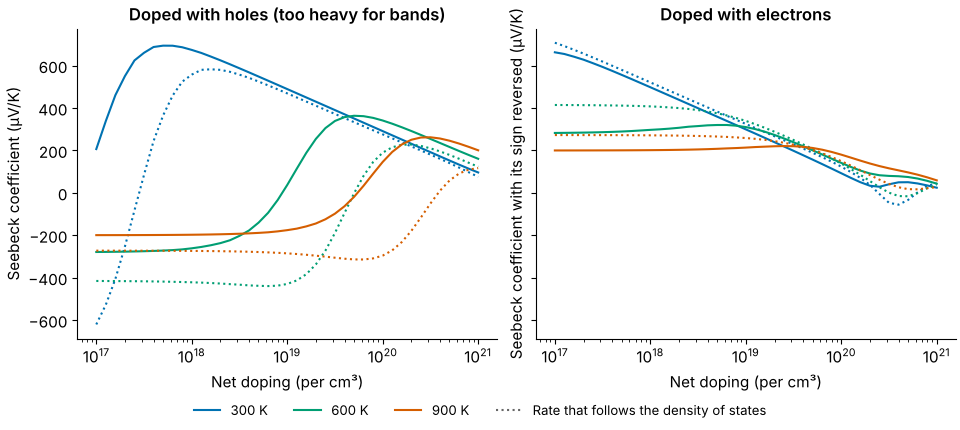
The Seebeck coefficient of ordering S2 of K3TaNbRuO9 (F1) from its bands alone, for grains side by side. Solid lines give every carrier the same time between collisions, and dotted ones a rate of scattering in proportion to the density of states. Where the carriers are too heavy for bands, the values are only formal.

With holes, which are too heavy for band transport, so that these are formal values, BoltzTraP2's sums give the following, with S in μV/K:

| T (K) | Net doping per cm³ | Fermi level into the band (eV) | S xx | S yy | S zz | Mean S | Mean S in the second model | σ/τ (S/(m s)) |
| --- | --- | --- | --- | --- | --- | --- | --- | --- |
| 300 | 10¹⁷ | −0.202 | +841 | −153 | +601 | +206 | −621 | 1.14×10¹⁵ |
| 300 | 3×10¹⁷ | −0.176 | +778 | +515 | +684 | +653 | +46 | 2.09×10¹⁵ |
| 300 | 10¹⁸ | −0.145 | +679 | +671 | +609 | +674 | +557 | 6.41×10¹⁵ |
| 300 | 3×10¹⁸ | −0.117 | +585 | +605 | +517 | +592 | +561 | 1.91×10¹⁶ |
| 300 | 10¹⁹ | −0.085 | +481 | +504 | +414 | +489 | +469 | 6.35×10¹⁶ |
| 300 | 3×10¹⁹ | −0.056 | +386 | +410 | +320 | +395 | +376 | 1.90×10¹⁷ |
| 300 | 10²⁰ | −0.023 | +281 | +307 | +216 | +291 | +276 | 6.31×10¹⁷ |
| 300 | 3×10²⁰ | +0.012 | +184 | +215 | +125 | +196 | +185 | 1.88×10¹⁸ |
| 300 | 10²¹ | +0.070 | +77 | +116 | +99 | +96 | +75 | 6.07×10¹⁸ |
| 600 | 10¹⁷ | −0.264 | +372 | −336 | −312 | −279 | −416 | 1.90×10¹⁷ |
| 600 | 3×10¹⁷ | −0.263 | +378 | −334 | −303 | −276 | −417 | 1.87×10¹⁷ |
| 600 | 10¹⁸ | −0.258 | +399 | −329 | −270 | −262 | −422 | 1.77×10¹⁷ |
| 600 | 3×10¹⁸ | −0.246 | +442 | −302 | −160 | −208 | −433 | 1.54×10¹⁷ |
| 600 | 10¹⁹ | −0.213 | +477 | −124 | +181 | +37 | −430 | 1.30×10¹⁷ |
| 600 | 3×10¹⁹ | −0.162 | +427 | +256 | +416 | +332 | −209 | 2.00×10¹⁷ |
| 600 | 10²⁰ | −0.099 | +330 | +350 | +390 | +341 | +190 | 5.82×10¹⁷ |
| 600 | 3×10²⁰ | −0.036 | +236 | +278 | +318 | +259 | +213 | 1.70×10¹⁸ |
| 600 | 10²¹ | +0.047 | +134 | +180 | +262 | +161 | +123 | 5.41×10¹⁸ |
| 900 | 10¹⁷ | −0.300 | +4 | −221 | −296 | −199 | −273 | 1.06×10¹⁸ |
| 900 | 3×10¹⁷ | −0.300 | +6 | −221 | −295 | −199 | −273 | 1.05×10¹⁸ |
| 900 | 10¹⁸ | −0.299 | +12 | −220 | −292 | −198 | −274 | 1.05×10¹⁸ |
| 900 | 3×10¹⁸ | −0.296 | +29 | −219 | −283 | −193 | −277 | 1.02×10¹⁸ |
| 900 | 10¹⁹ | −0.285 | +85 | −211 | −249 | −176 | −285 | 9.35×10¹⁷ |
| 900 | 3×10¹⁹ | −0.256 | +205 | −168 | −121 | −105 | −305 | 7.83×10¹⁷ |
| 900 | 10²⁰ | −0.188 | +312 | +63 | +254 | +146 | −296 | 7.84×10¹⁷ |
| 900 | 3×10²⁰ | −0.103 | +267 | +252 | +408 | +262 | −65 | 1.61×10¹⁸ |
| 900 | 10²¹ | +0.007 | +173 | +211 | +357 | +201 | +117 | 4.88×10¹⁸ |

With four different tenths of the k-points left out of the fit, the mean S at 300 K and 10¹⁹ holes per cm³ is +489.2, +488.2, +489.0 and +488.8.

With electrons, BoltzTraP2's sums give the following, with S in μV/K:

| T (K) | Net doping per cm³ | Fermi level into the band (eV) | S xx | S yy | S zz | Mean S | Mean S in the second model | σ/τ (S/(m s)) |
| --- | --- | --- | --- | --- | --- | --- | --- | --- |
| 300 | 10¹⁷ | −0.153 | +339 | −679 | −467 | −663 | −708 | 4.67×10¹⁵ |
| 300 | 3×10¹⁷ | −0.127 | −285 | −601 | −527 | −598 | −623 | 1.27×10¹⁶ |
| 300 | 10¹⁸ | −0.096 | −414 | −500 | −459 | −498 | −521 | 4.18×10¹⁶ |
| 300 | 3×10¹⁸ | −0.067 | −345 | −405 | −369 | −403 | −427 | 1.25×10¹⁷ |
| 300 | 10¹⁹ | −0.034 | −245 | −301 | −271 | −299 | −325 | 4.16×10¹⁷ |
| 300 | 3×10¹⁹ | 0.000 | −155 | −204 | −195 | −203 | −233 | 1.23×10¹⁸ |
| 300 | 10²⁰ | +0.056 | −107 | −92 | −203 | −92 | −123 | 3.97×10¹⁸ |
| 300 | 3×10²⁰ | +0.216 | −254 | −14 | −210 | −37 | +40 | 9.89×10¹⁸ |
| 300 | 10²¹ | +0.385 | −43 | −21 | +48 | −24 | −45 | 2.64×10¹⁹ |
| 600 | 10¹⁷ | −0.152 | +365 | −337 | −321 | −282 | −414 | 1.94×10¹⁷ |
| 600 | 3×10¹⁷ | −0.151 | +358 | −338 | −330 | −286 | −413 | 1.97×10¹⁷ |
| 600 | 10¹⁸ | −0.146 | +329 | −341 | −360 | −297 | −408 | 2.09×10¹⁷ |
| 600 | 3×10¹⁸ | −0.134 | +239 | −343 | −421 | −314 | −391 | 2.52×10¹⁷ |
| 600 | 10¹⁹ | −0.099 | −107 | −314 | −494 | −310 | −339 | 4.58×10¹⁷ |
| 600 | 3×10¹⁹ | −0.043 | −404 | −238 | −464 | −243 | −254 | 1.18×10¹⁸ |
| 600 | 10²⁰ | +0.045 | −415 | −131 | −376 | −141 | −138 | 3.74×10¹⁸ |
| 600 | 3×10²⁰ | +0.187 | −265 | −50 | −195 | −80 | −6 | 9.79×10¹⁸ |
| 600 | 10²¹ | +0.388 | −71 | −34 | +27 | −43 | −36 | 2.55×10¹⁹ |
| 900 | 10¹⁷ | −0.116 | +2 | −221 | −297 | −200 | −272 | 1.06×10¹⁸ |
| 900 | 3×10¹⁷ | −0.116 | +1 | −221 | −297 | −200 | −272 | 1.06×10¹⁸ |
| 900 | 10¹⁸ | −0.115 | −5 | −222 | −300 | −201 | −271 | 1.07×10¹⁸ |
| 900 | 3×10¹⁸ | −0.112 | −21 | −222 | −307 | −204 | −268 | 1.10×10¹⁸ |
| 900 | 10¹⁹ | −0.101 | −80 | −224 | −328 | −213 | −258 | 1.22×10¹⁸ |
| 900 | 3×10¹⁹ | −0.069 | −224 | −216 | −355 | −220 | −229 | 1.64×10¹⁸ |
| 900 | 10²⁰ | +0.017 | −356 | −160 | −317 | −180 | −149 | 3.63×10¹⁸ |
| 900 | 3×10²⁰ | +0.159 | −256 | −86 | −182 | −118 | −46 | 9.33×10¹⁸ |
| 900 | 10²¹ | +0.383 | −88 | −47 | −6 | −59 | −27 | 2.43×10¹⁹ |

With four different tenths of the k-points left out of the fit, the mean S at 300 K and 10¹⁹ electrons per cm³ is −300.3, −299.0, −299.5 and −298.8.

### Limits

The error bar on a Seebeck coefficient from the bands alone is its largest change when a tenth of the k-points is left out of the fit. That covers the sampling alone, and not the functional or the model. Along (0.76, −0.62, −0.18) and (0.14, −0.12, 0.98) the holes' mass is over 3, so their motion that way would be by hopping, and band transport's values along it aren't to be believed. Along (0.65, −0.52, −0.55) and [1 0 1] the electrons' mass is over 3, so their motion that way would be by hopping, and band transport's values along it aren't to be believed. Spin–orbit coupling is left out of S67 and F1-11, though heavy elements make up much of a band edge in the run that relaxed the cell, so that side's mass is uncertain. U − J is 1.8 eV on Ru d, as fixed by matching HSE06's moment in this compound. For S67: The moments were started opposed, as in the lowest of the calculated orders that fit this cell, and the cell ended with 0.0 μB. That state is kept at every temperature. For F1-11: The moments were started parallel, which needn't be the lowest order, and the cell ended with 9.0 μB. That state is kept at every temperature. That parts the two spins' edges by 111 meV for holes and over 1.2 eV for electrons. For S2: In the run that relaxed it, with no Hubbard term, the cell was a metal. The moments were started parallel, which needn't be the lowest order, with a net 8 μB, and the cell ended with 12.0. That state is kept at every temperature. That parts the two spins' edges by 55 meV for holes and over 1.2 eV for electrons. So these orderings differ in spin order too, which may cause some of the differences between their values. Once heat disorders the moments both spins would count alike, which can double a band's effective density of states and add up to (k/e) ln 2 to the size of its Seebeck coefficient. Any open shell's filling is the one in which the run settled, and wasn't compared with others. No power factor is given. Moments that heat has disordered would scatter the carriers and change their bands, which this calculation leaves out. The bands are taken as rigid, and as they are at 0 K. Whether the crystal can be doped so far, or survives these temperatures, isn't decided here.
